# Charges and bonding: TiRe6Si2O18, polymorph S1

The nominal charges in TiRe6Si2O18 are Ti +4, Re +4, Si +4 and O -2.

Values are for ordering S1 (P-31m) alone. It stands for 100% of this polymorph's weight at 300 K, which includes any orderings that have no DFT of their own.

Bader's analysis divides space at the surfaces across which the electron density has no gradient, so that each nucleus has a basin. The basins were found in the density of all electrons, rebuilt from the projector-augmented waves, with the weights of Yu and Trinkle in critic2. The smooth valence density was then added up in them, since a grid can't resolve the cusps at the nuclei.

The cell has 27 atoms, and these vectors in Å, which fix the axes x, y and z and all fractional coordinates: a₁ = (4.6168, 0.0000, 0.0000); a₂ = (-2.3084, 3.9983, 0.0000); a₃ = (0.0000, 0.0000, 13.9254). The density is that of r²SCAN+rVV10 in VASP at 600 eV, on a 6×6×2 mesh of k-points, and is tabulated on a grid of 72×72×200 points.

```
       N       E                     dE             d eps       ncg     rms          rms(c)
DAV:   1    -0.517178664797E+03   -0.51718E+03   -0.85943E+00  5960   0.220E+01    0.326E+01
DAV:   2    -0.517167882209E+03    0.10783E-01   -0.74496E+00  6264   0.234E+01    0.310E+01
DAV:   3    -0.516752476233E+03    0.41541E+00   -0.56823E-01  6160   0.108E+01    0.287E+01
DAV:   4    -0.516783861800E+03   -0.31386E-01   -0.24436E-01  6520   0.315E+00    0.424E+00
DAV:   5    -0.516772100857E+03    0.11761E-01   -0.33129E-01  6648   0.643E+00    0.417E+00
DAV:   6    -0.516743570085E+03    0.28531E-01   -0.44252E-02  6512   0.253E+00    0.123E+00
DAV:   7    -0.516743946199E+03   -0.37611E-03   -0.58819E-03  6716   0.464E-01    0.635E-01
DAV:   8    -0.516743992431E+03   -0.46232E-04   -0.30137E-04  5984   0.125E-01    0.252E-01
DAV:   9    -0.516743979654E+03    0.12777E-04   -0.91724E-05  5910   0.651E-02    0.159E-01
DAV:  10    -0.516743979929E+03   -0.27489E-06   -0.12254E-05  3322   0.364E-02
   1 F= -.51674398E+03 E0= -.51674398E+03  d E =-.207188E-07
```

This is critic2's table, with the atoms in order of atomic number. Volumes are in bohr³, each of 0.14818 Å³. The last column has the valence electrons in each basin, and the columns cp, ncp and mult, which label the sites, aren't used. Nor are Pop and Lap, the sums of the whole density and its Laplacian, which the cusps spoil.

```
* Integrated atomic properties
# Integrable properties 1 to 4
# Id   cp   ncp   Name  Z   mult     Volume            Pop             Lap          electrons
  1    1    1      O    8   --   7.08641665E+01  9.06973222E+00 -1.17013053E+00  7.09576975E+00
  2    2    2      O    8   --   6.73930492E+01  9.33083226E+00  2.56846001E+01  7.25084097E+00
  3    3    3      O    8   --   6.71983937E+01  9.21879864E+00  3.87920744E+01  7.24593444E+00
  4    4    3      O    8   --   6.71993046E+01  9.21881439E+00 -1.10559418E+02  7.24595026E+00
  5    5    2      O    8   --   6.73941011E+01  9.33085021E+00  2.40503949E+01  7.25085897E+00
  6    6    1      O    8   --   7.08641665E+01  9.06973222E+00 -1.17012271E+00  7.09576975E+00
  7    7    2      O    8   --   6.73941011E+01  9.33085021E+00  2.40503708E+01  7.25085897E+00
  8    8    3      O    8   --   6.71993046E+01  9.21881439E+00 -1.10559430E+02  7.24595026E+00
  9    9    1      O    8   --   7.08643986E+01  9.06972538E+00 -1.19226439E+00  7.09576290E+00
  10   10   3      O    8   --   6.71983937E+01  9.21879864E+00  3.87920870E+01  7.24593444E+00
  11   11   2      O    8   --   6.73930491E+01  9.33083226E+00  2.56846232E+01  7.25084097E+00
  12   12   3      O    8   --   6.71983938E+01  9.21879864E+00  3.87920840E+01  7.24593444E+00
  13   13   1      O    8   --   7.08643986E+01  9.06972538E+00 -1.19227226E+00  7.09576290E+00
  14   14   2      O    8   --   6.73930491E+01  9.33083226E+00  2.56845988E+01  7.25084097E+00
  15   15   1      O    8   --   7.08643986E+01  9.06972538E+00 -1.19227224E+00  7.09576290E+00
  16   16   3      O    8   --   6.71983938E+01  9.21879864E+00  3.87920964E+01  7.24593444E+00
  17   17   1      O    8   --   7.08643986E+01  9.06972538E+00 -1.19226456E+00  7.09576290E+00
  18   18   2      O    8   --   6.73930492E+01  9.33083226E+00  2.56846243E+01  7.25084097E+00
  19   19   4      Si   14  --   1.70724651E+01  1.08518806E+01 -8.38164544E+00  7.21538148E-01
  20   20   4      Si   14  --   1.70724651E+01  1.08518806E+01 -8.38164545E+00  7.21538148E-01
  21   21   5      Ti   22  --   4.59677119E+01  3.21119661E+01 -1.30150317E+00  9.63475817E+00
  22   22   6      Re   75  --   7.04876537E+01  2.55195399E+03 -1.35161303E+02  1.29018162E+01
  23   23   7      Re   75  --   7.02159537E+01  7.22206712E+01  5.26520052E+01  1.28908063E+01
  24   24   7      Re   75  --   7.02159537E+01  7.22206712E+01  5.26520072E+01  1.28908063E+01
  25   25   7      Re   75  --   7.02159537E+01  7.22206712E+01  5.26520033E+01  1.28908063E+01
  26   26   6      Re   75  --   7.04876537E+01  2.55195399E+03 -1.35161303E+02  1.29018162E+01
  27   27   7      Re   75  --   7.02159537E+01  7.22206712E+01  5.26520052E+01  1.28908063E+01
------------------------------------------------------------------------------------------------
  Sum                            1.73469028E+03  5.61232260E+03 -2.32701325E-09  2.18000003E+02
```

critic2 took 2.8 s, reading the grids included, with 16 threads (Intel(R) Xeon(R) Processor).

The basins hold 218.000 of the cell's 218 valence electrons, and fill 257.05 of its 257.05 Å³. An atom's charge is the valence count that the calculation gives it, less the electrons N in its basin. Its radius is that of a sphere of the basin's volume.

| Site | Atoms | Fractional position | Valence | N | Charge (e) | Volume (Å³) | Radius (Å) |
| --- | --- | --- | --- | --- | --- | --- | --- |
| Ti | 1 | 0.000 0.000 0.000 | 12 | 9.635 | +2.365 | 6.81 | 1.18 |
| Si | 2 | 0.000 0.000 0.339 | 4 | 0.722 | +3.279 | 2.53 | 0.85 |
| Re1 | 2 | 0.667 0.333 0.500 | 15 | 12.902 | +2.098 | 10.45 | 1.36 |
| Re2 | 4 | 0.667 0.333 0.823 | 15 | 12.891 | +2.109 | 10.40 | 1.35 |
| O1 | 6 | 0.327 0.327 0.087 | 6 | 7.096 | -1.096 | 10.50 | 1.36 |
| O2 | 6 | 0.000 0.692 0.736 | 6 | 7.251 | -1.251 | 9.99 | 1.34 |
| O3 | 6 | 0.689 0.000 0.412 | 6 | 7.246 | -1.246 | 9.96 | 1.33 |

For an error bar the charges were found again in r²SCAN with lighter settings: 500 eV, a 4×4×1 mesh, a grid of 60×60×180 points and no rVV10.

```
* Integrated atomic properties
# Integrable properties 1 to 4
# Id   cp   ncp   Name  Z   mult     Volume            Pop             Lap          electrons
  1    1    1      O    8   --   7.07630847E+01  9.03816998E+00 -2.25138155E+00  7.08385282E+00
  2    2    2      O    8   --   6.73163453E+01  9.18712144E+00 -7.03043389E+00  7.23938027E+00
  3    3    3      O    8   --   6.71449392E+01  9.25222063E+00  2.94582612E+01  7.23504426E+00
  4    4    3      O    8   --   6.71456351E+01  9.25223164E+00 -1.94851109E+02  7.23505547E+00
  5    5    2      O    8   --   6.73171635E+01  9.18713436E+00 -1.17191300E+01  7.23939335E+00
  6    6    1      O    8   --   7.07630847E+01  9.03816998E+00 -2.25137387E+00  7.08385282E+00
  7    7    2      O    8   --   6.73171635E+01  9.18713436E+00 -1.17191312E+01  7.23939335E+00
  8    8    3      O    8   --   6.71456351E+01  9.25223164E+00 -1.94851110E+02  7.23505547E+00
  9    9    1      O    8   --   7.07635829E+01  9.03816673E+00 -3.93907517E+00  7.08384955E+00
  10   10   3      O    8   --   6.71449392E+01  9.25222063E+00  2.94582618E+01  7.23504426E+00
  11   11   2      O    8   --   6.73163452E+01  9.18712144E+00 -7.03043451E+00  7.23938027E+00
  12   12   3      O    8   --   6.71449393E+01  9.25222063E+00  2.94582897E+01  7.23504426E+00
  13   13   1      O    8   --   7.07635829E+01  9.03816673E+00 -3.93908325E+00  7.08384955E+00
  14   14   2      O    8   --   6.73163452E+01  9.18712144E+00 -7.03043586E+00  7.23938027E+00
  15   15   1      O    8   --   7.07635829E+01  9.03816673E+00 -3.93908307E+00  7.08384955E+00
  16   16   3      O    8   --   6.71449393E+01  9.25222063E+00  2.94582891E+01  7.23504426E+00
  17   17   1      O    8   --   7.07635829E+01  9.03816673E+00 -3.93907546E+00  7.08384955E+00
  18   18   2      O    8   --   6.73163453E+01  9.18712144E+00 -7.03043238E+00  7.23938027E+00
  19   19   4      Si   14  --   1.71395574E+01  1.31944533E+01 -1.28289302E+01  7.24163982E-01
  20   20   4      Si   14  --   1.71395574E+01  1.31944533E+01 -1.28289301E+01  7.24163982E-01
  21   21   5      Ti   22  --   4.61876498E+01  4.03507019E+01  6.64492474E+00  9.63950461E+00
  22   22   6      Re   75  --   7.06264872E+01  4.04421901E+03  2.55947588E+02  1.09335268E+01
  23   23   7      Re   75  --   7.04048250E+01  9.29934258E+01 -3.72985147E+01  1.09238537E+01
  24   24   7      Re   75  --   7.04048250E+01  9.29934258E+01 -3.72985133E+01  1.09238537E+01
  25   25   7      Re   75  --   7.04048250E+01  9.29934258E+01 -3.72985116E+01  1.09238537E+01
  26   26   6      Re   75  --   7.06264872E+01  4.04421901E+03  2.55947585E+02  1.09335268E+01
  27   27   7      Re   75  --   7.04048250E+01  9.29934258E+01 -3.72985099E+01  1.09238537E+01
------------------------------------------------------------------------------------------------
  Sum                            1.73469028E+03  8.69201644E+03  1.46019374E-09  2.06000001E+02
```

critic2 took 1.6 s, reading the grids included, with 16 threads (AMD EPYC).

Then they were found with those settings in the hybrid HSE06.

```
       N       E                     dE             d eps       ncg     rms          rms(c)
DAV:   1    -0.287425452925E+03   -0.28743E+03   -0.44244E+00  1800   0.201E+01    0.283E+00
DAV:   2    -0.287429169723E+03   -0.37168E-02   -0.78950E-01  1848   0.729E+00    0.217E+00
DAV:   3    -0.287391311982E+03    0.37858E-01   -0.11553E-01  1864   0.406E+00    0.229E+00
DAV:   4    -0.287378923238E+03    0.12389E-01   -0.36416E-02  1872   0.198E+00    0.209E+00
DAV:   5    -0.287373402721E+03    0.55205E-02   -0.14671E-02  1628   0.116E+00    0.186E+00
DAV:   6    -0.287371126519E+03    0.22762E-02   -0.68605E-03  1368   0.777E-01    0.152E+00
DAV:   7    -0.287370304974E+03    0.82154E-03   -0.34567E-03   960   0.613E-01    0.132E+00
DAV:   8    -0.287369907181E+03    0.39779E-03   -0.12059E-03   716   0.435E-01    0.969E-01
DAV:   9    -0.287369712257E+03    0.19492E-03   -0.74201E-04   588   0.500E-01    0.864E-01
DAV:  10    -0.287369650616E+03    0.61641E-04   -0.87208E-04   604   0.393E-01    0.619E-01
DAV:  11    -0.287369668139E+03   -0.17523E-04   -0.88805E-04   592   0.483E-01    0.546E-01
DAV:  12    -0.287369700247E+03   -0.32107E-04   -0.65884E-04   576   0.359E-01    0.379E-01
DAV:  13    -0.287369739447E+03   -0.39200E-04   -0.55654E-04   576   0.433E-01    0.335E-01
DAV:  14    -0.287369780611E+03   -0.41164E-04   -0.50201E-04   576   0.313E-01
   1 F= -.28736978E+03 E0= -.28736978E+03  d E =-.701721E-13
```

```
* Integrated atomic properties
# Integrable properties 1 to 4
# Id   cp   ncp   Name  Z   mult     Volume            Pop             Lap          electrons
  1    1    1      O    8   --   7.09143510E+01  9.06687633E+00 -2.17144873E+00  7.11255581E+00
  2    2    2      O    8   --   6.73262373E+01  9.20022875E+00 -6.80649697E+00  7.25254679E+00
  3    3    3      O    8   --   6.71465235E+01  9.26475872E+00  3.77831622E+01  7.24725772E+00
  4    4    3      O    8   --   6.71481950E+01  9.26478596E+00 -2.00859421E+02  7.24728488E+00
  5    5    2      O    8   --   6.73283652E+01  9.20026578E+00 -1.14101193E+01  7.25258453E+00
  6    6    1      O    8   --   7.09143663E+01  9.06687577E+00 -2.17285033E+00  7.11255520E+00
  7    7    2      O    8   --   6.73283691E+01  9.20026713E+00 -1.14089120E+01  7.25258574E+00
  8    8    3      O    8   --   6.71481964E+01  9.26478595E+00 -2.00866919E+02  7.24728475E+00
  9    9    1      O    8   --   7.09143664E+01  9.06686839E+00 -3.64791992E+00  7.11254812E+00
  10   10   3      O    8   --   6.71465230E+01  9.26475918E+00  3.77859686E+01  7.24725716E+00
  11   11   2      O    8   --   6.73262474E+01  9.20022926E+00 -6.80783455E+00  7.25254754E+00
  12   12   3      O    8   --   6.71465363E+01  9.26475909E+00  3.77798769E+01  7.24725791E+00
  13   13   1      O    8   --   7.09143571E+01  9.06686845E+00 -3.64655137E+00  7.11254855E+00
  14   14   2      O    8   --   6.73262433E+01  9.20023043E+00 -6.80644134E+00  7.25254866E+00
  15   15   1      O    8   --   7.09143543E+01  9.06686888E+00 -3.64654262E+00  7.11254812E+00
  16   16   3      O    8   --   6.71465329E+01  9.26475874E+00  3.77705734E+01  7.24725810E+00
  17   17   1      O    8   --   7.09143637E+01  9.06686823E+00 -3.64794965E+00  7.11254815E+00
  18   18   2      O    8   --   6.73262379E+01  9.20022812E+00 -6.80765718E+00  7.25254617E+00
  19   19   4      Si   14  --   1.73402687E+01  1.32134832E+01 -1.24560392E+01  7.42638241E-01
  20   20   4      Si   14  --   1.73402609E+01  1.32134822E+01 -1.24558081E+01  7.42637392E-01
  21   21   5      Ti   22  --   4.55609019E+01  4.02633030E+01  5.50816709E+00  9.54984668E+00
  22   22   6      Re   75  --   7.05077095E+01  4.04417482E+03  2.44009402E+02  1.08873253E+01
  23   23   7      Re   75  --   7.02757788E+01  9.29482570E+01 -3.72549000E+01  1.08789915E+01
  24   24   7      Re   75  --   7.02757571E+01  9.29482552E+01 -3.72511725E+01  1.08789908E+01
  25   25   7      Re   75  --   7.02757553E+01  9.29482531E+01 -3.72468838E+01  1.08789899E+01
  26   26   6      Re   75  --   7.05077051E+01  4.04417482E+03  2.43986440E+02  1.08873249E+01
  27   27   7      Re   75  --   7.02757717E+01  9.29482560E+01 -3.72517236E+01  1.08789920E+01
------------------------------------------------------------------------------------------------
  Sum                            1.73469028E+03  8.69202421E+03 -2.97176683E-09  2.06000001E+02
```

The error bar is the root of the sum of the squares of the two changes in each element's mean. It covers the settings and the choice between these two functionals, and not the choice of how to divide space.

| Element | First run (e) | Lighter settings (e) | HSE06 (e) | ± |
| --- | --- | --- | --- | --- |
| Ti | +2.365 | +2.361 | +2.450 | 0.090 |
| Si | +3.279 | +3.276 | +3.257 | 0.019 |
| Re | +2.106 | +2.073 | +2.118 | 0.056 |
| O | -1.198 | -1.186 | -1.204 | 0.021 |

Hirshfeld's rule divides space otherwise. It shares the density at each point among the atoms in proportion to their free, neutral densities, and usually gives smaller charges. Here it was applied to the smooth valence density of the first run.

```
* Integrated atomic properties
# Integrable properties 1 to 4
# Id   cp   ncp   Name  Z   mult     Volume            Pop             Lap          electrons
  1    1    1      O    8   --   4.79406600E+01  8.22351899E+00 -2.27933284E+00  6.24368807E+00
  2    2    2      O    8   --   4.48608237E+01  8.29993432E+00 -2.66523792E+00  6.20839136E+00
  3    3    3      O    8   --   4.48642722E+01  8.19205064E+00 -5.19409898E-01  6.20772969E+00
  4    4    3      O    8   --   4.48643164E+01  8.19205455E+00 -4.53762456E-01  6.20773348E+00
  5    5    2      O    8   --   4.48608675E+01  8.29993819E+00 -2.66486660E+00  6.20839511E+00
  6    6    1      O    8   --   4.79406600E+01  8.22351899E+00 -2.27933284E+00  6.24368807E+00
  7    7    2      O    8   --   4.48608675E+01  8.29993819E+00 -2.66486660E+00  6.20839511E+00
  8    8    3      O    8   --   4.48643164E+01  8.19205455E+00 -4.53762456E-01  6.20773348E+00
  9    9    1      O    8   --   4.79406153E+01  8.22351495E+00 -2.27595589E+00  6.24368417E+00
  10   10   3      O    8   --   4.48642722E+01  8.19205064E+00 -5.19409898E-01  6.20772969E+00
  11   11   2      O    8   --   4.48608235E+01  8.29993431E+00 -2.66523793E+00  6.20839136E+00
  12   12   3      O    8   --   4.48642724E+01  8.19205065E+00 -5.19409776E-01  6.20772969E+00
  13   13   1      O    8   --   4.79406155E+01  8.22351495E+00 -2.27595589E+00  6.24368417E+00
  14   14   2      O    8   --   4.48608235E+01  8.29993431E+00 -2.66523793E+00  6.20839136E+00
  15   15   1      O    8   --   4.79406153E+01  8.22351495E+00 -2.27595589E+00  6.24368417E+00
  16   16   3      O    8   --   4.48642724E+01  8.19205065E+00 -5.19409776E-01  6.20772969E+00
  17   17   1      O    8   --   4.79406155E+01  8.22351495E+00 -2.27595589E+00  6.24368417E+00
  18   18   2      O    8   --   4.48608237E+01  8.29993432E+00 -2.66523792E+00  6.20839136E+00
  19   19   4      Si   14  --   7.80134293E+01  1.37333608E+01  8.02639719E+00  3.63580714E+00
  20   20   4      Si   14  --   7.80134293E+01  1.37333608E+01  8.02639719E+00  3.63580714E+00
  21   21   5      Ti   22  --   1.07761128E+02  3.39255986E+01  5.15194061E+00  1.14354110E+01
  22   22   6      Re   75  --   1.06880599E+02  2.55359404E+03 -3.00742440E+00  1.45601242E+01
  23   23   7      Re   75  --   1.07786639E+02  7.38622941E+01  4.36211309E+00  1.45534688E+01
  24   24   7      Re   75  --   1.07786639E+02  7.38622941E+01  4.36211309E+00  1.45534688E+01
  25   25   7      Re   75  --   1.07786639E+02  7.38622941E+01  4.36211309E+00  1.45534688E+01
  26   26   6      Re   75  --   1.06880599E+02  2.55359404E+03 -3.00742441E+00  1.45601242E+01
  27   27   7      Re   75  --   1.07786639E+02  7.38622941E+01  4.36211309E+00  1.45534688E+01
------------------------------------------------------------------------------------------------
  Sum                            1.73469028E+03  5.61232260E+03  1.23746252E-07  2.18000003E+02
```

critic2 took 10.0 s, reading the grids included, with 16 threads (Intel(R) Xeon(R) Processor).

| Element | Valence | Mean N | Hirshfeld charge (e) | Bader charge (e) |
| --- | --- | --- | --- | --- |
| Ti | 12 | 11.435 | +0.565 | +2.365 |
| Si | 4 | 3.636 | +0.364 | +3.279 |
| Re | 15 | 14.556 | +0.444 | +2.106 |
| O | 6 | 6.220 | -0.220 | -1.198 |

The nominal charges are oxidation states that were assumed with the composition, and not calculated, so they need not be this structure's. Against them the mean Bader charges are Ti +2.37 for +4 (59%), Si +3.28 for +4 (82%), Re +2.11 for +4 (53%) and O -1.20 for -2 (60%).

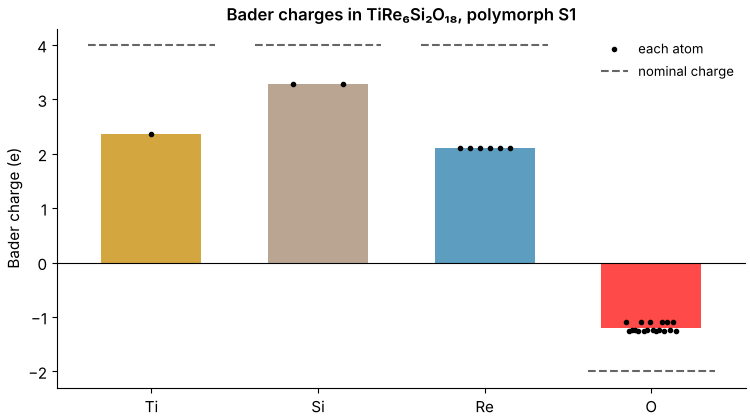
The Bader charge of each atom (dots) and each element's mean (bars), with the assumed nominal charges (dashed).

Neighbours are pairs with no third atom in the sphere that they span, and within 1.2 times either atom's nearest distance, with each distance scaled by the two covalent radii. A contact with under a fifth of the density of the densest one between the same elements is left out, as is one whose line dips twice. Along each pair's straight line the density of all electrons was interpolated, and its least value found. That lies close to the bond critical point of an unbent bond. It is low where closed shells touch, and higher where electrons are shared. Its place divides the distance into two radii.

| Pair | Distance (Å) | In the cell | Least density (e/Å³) | First radius (Å) | Second radius (Å) |
| --- | --- | --- | --- | --- | --- |
| Re2–O1 | 1.997 | 12 | 0.857 | 1.04 | 0.96 |
| Re1–O3 | 2.009 | 12 | 0.823 | 1.04 | 0.96 |
| Re2–O2 | 2.012 | 12 | 0.816 | 1.05 | 0.97 |
| Si–O2 | 1.757 | 6 | 0.758 | 0.70 | 1.05 |
| Si–O3 | 1.764 | 6 | 0.746 | 0.71 | 1.06 |
| Ti–O1 | 1.934 | 6 | 0.740 | 0.97 | 0.97 |
| Re1–Re1 | 2.666 | 3 | 0.533 | 1.33 | 1.33 |
| Re2–Re2 | 2.666 | 6 | 0.530 | 1.33 | 1.33 |

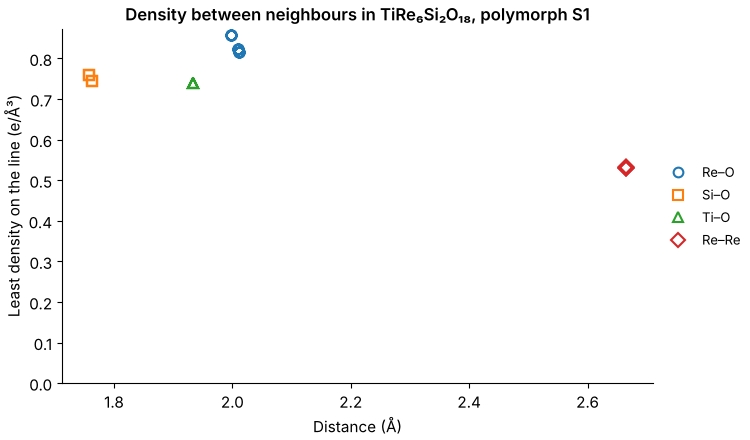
The least electron density on the straight line between each pair of neighbours, against their distance.

This is the density in e/Å³ along the densest contact of each pair of elements, against the share of the way from the first atom to the second.

| Share | Re–O, 2.00 Å | Si–O, 1.76 Å | Ti–O, 1.93 Å | Re–Re, 2.67 Å |
| --- | --- | --- | --- | --- |
| 0.15 | 90.5 | 28.6 | 14.4 | 25.6 |
| 0.20 | 25.7 | 10.7 | 9.7 | 9.26 |
| 0.25 | 11.1 | 3.87 | 6.69 | 4.23 |
| 0.30 | 5.74 | 1.58 | 3.99 | 2.02 |
| 0.35 | 3.05 | 0.898 | 2.24 | 1.09 |
| 0.40 | 1.7 | 0.758 | 1.3 | 0.717 |
| 0.45 | 1.08 | 0.812 | 0.863 | 0.571 |
| 0.50 | 0.873 | 0.96 | 0.74 | 0.533 |
| 0.55 | 0.887 | 1.21 | 0.82 | 0.571 |
| 0.60 | 1.08 | 1.59 | 1.08 | 0.717 |
| 0.65 | 1.47 | 2.16 | 1.55 | 1.09 |
| 0.70 | 2.12 | 2.98 | 2.3 | 2.02 |
| 0.75 | 3.12 | 4.12 | 3.44 | 4.23 |
| 0.80 | 4.53 | 5.56 | 5.01 | 9.26 |
| 0.85 | 6.33 | 7.48 | 6.96 | 25.6 |

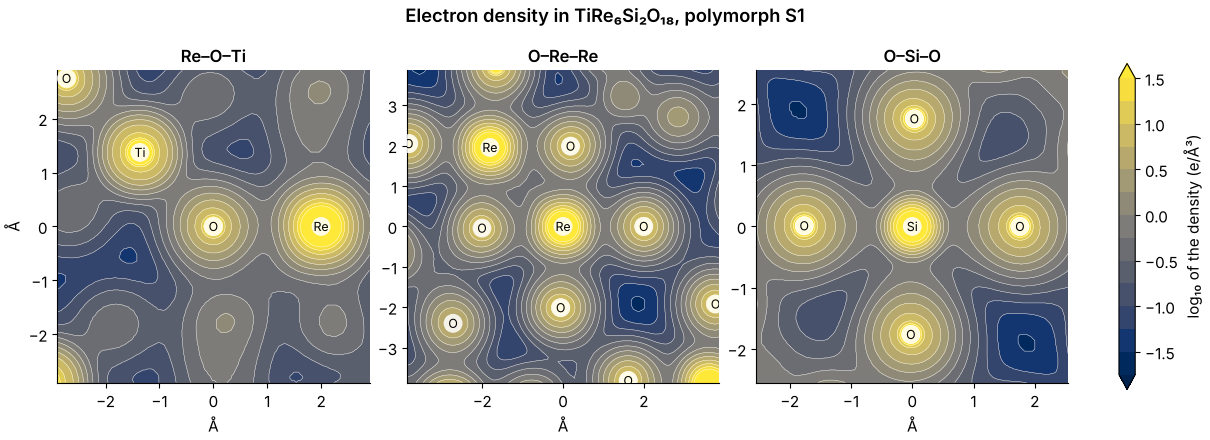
The density of all electrons in planes through Re–O–Ti, O–Re–Re and O–Si–O, with contours a quarter of a decade apart. Atoms within 0.35 Å of a plane are labelled.

The electron localisation function, ELF, is near 1 where electrons pair, 0.5 in a uniform gas, and near 0 between closed shells. It was found from the smooth valence orbitals on a grid of 28×28×84 points, so it is only qualitative near a nucleus, and means nothing inside the cores. These are its values along the same lines.

| Share | Re–O | Si–O | Ti–O | Re–Re |
| --- | --- | --- | --- | --- |
| 0.25 | 0.80 | 0.24 | 0.84 | 0.71 |
| 0.30 | 0.70 | 0.44 | 0.81 | 0.55 |
| 0.35 | 0.51 | 0.64 | 0.66 | 0.42 |
| 0.40 | 0.30 | 0.76 | 0.39 | 0.41 |
| 0.45 | 0.18 | 0.82 | 0.20 | 0.47 |
| 0.50 | 0.20 | 0.85 | 0.20 | 0.51 |
| 0.55 | 0.35 | 0.87 | 0.38 | 0.47 |
| 0.60 | 0.59 | 0.88 | 0.65 | 0.41 |
| 0.65 | 0.77 | 0.88 | 0.82 | 0.42 |
| 0.70 | 0.82 | 0.86 | 0.86 | 0.55 |
| 0.75 | 0.81 | 0.81 | 0.84 | 0.71 |

| Pair | Mean ELF where the density is least |
| --- | --- |
| Re–O | 0.23 |
| Si–O | 0.76 |
| Ti–O | 0.20 |
| Re–Re | 0.50 |

Only the outer shell of Si counts in this ELF, which raises it beside that element even where a bond is ionic. A high value there doesn't show covalent bonding.

Its maxima above 0.6 that lie over 0.45 Å from every nucleus mark bonding pairs, lone pairs, or the closed outer shell of an anion or a cation. One this close to a heavy atom can lie inside its core. In a void with almost no density the function is unreliable. Those over 0.5 Å beyond the nearest atom's covalent radius aren't listed. This is the highest beside each site.

| Nearest site | ELF | Fractional position | Distance (Å) | Next nearest | Its distance (Å) |
| --- | --- | --- | --- | --- | --- |
| O3 | 0.88 | 0.393 0.393 0.381 | 0.58 | Si | 1.91 |
| O2 | 0.88 | 0.821 0.821 0.286 | 0.67 | Si | 1.10 |
| O1 | 0.87 | 0.393 0.393 0.048 | 0.62 | Ti | 1.93 |
| Re2 | 0.84 | 0.571 0.250 0.810 | 0.46 | O2 | 1.71 |
| Ti | 0.84 | 0.107 0.071 0.012 | 0.47 | O1 | 1.52 |

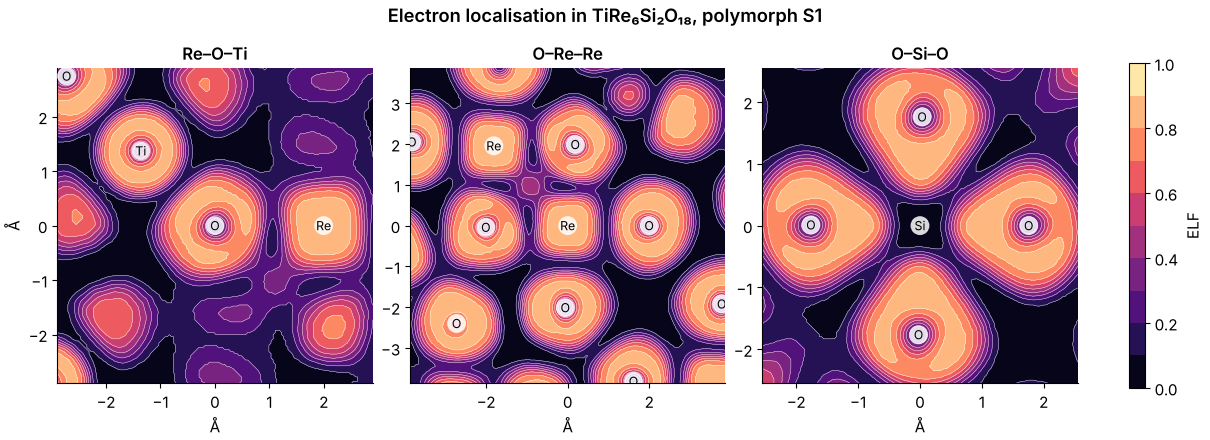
The electron localisation function of the valence electrons in planes through Re–O–Ti, O–Re–Re and O–Si–O. Atoms within 0.35 Å of a plane are labelled, and values inside their cores mean nothing. Any specks or ragged edges where the density is low are numerical noise.

VASP averages an electron's electrostatic energy in the smooth density over a small sphere round each nucleus. Between atoms of one element, a lower energy tends to bind the core electrons more tightly. It isn't a core level, which also feels exchange and correlation, and the true shape of the atom's own shells inside its sphere. So calculated core levels can split by more or less. These are VASP's values in eV, with the atoms in order of atomic number.

```
 average (electrostatic) potential at core
       1-115.8465       2-115.8705       3-115.9149       4-115.9149       5-115.8705
       6-115.8465       7-115.8705       8-115.9149       9-115.8465      10-115.9149
      11-115.8705      12-115.9149      13-115.8465      14-115.8705      15-115.8465
      16-115.9149      17-115.8465      18-115.8705      19 -83.9194      20 -83.9194
      21-101.5663      22 -96.9601      23 -96.9405      24 -96.9405      25 -96.9405
      26 -96.9601      27 -96.9405
```

| Site | Energy at the core (eV) | Below the element's mean (eV) | Madelung potential of the Bader charges (V) | Of the nominal charges (V) |
| --- | --- | --- | --- | --- |
| Ti | -101.566 | 0.00 | -28.63 | -49.11 |
| Si | -83.919 | 0.00 | -38.68 | -53.53 |
| Re1 | -96.960 | +0.01 | -22.12 | -39.66 |
| Re2 | -96.941 | -0.01 | -22.36 | -40.25 |
| O1 | -115.847 | -0.03 | +12.98 | +24.68 |
| O2 | -115.871 | -0.01 | +17.01 | +25.76 |
| O3 | -115.915 | +0.04 | +17.00 | +25.94 |

The Madelung potentials are Ewald sums over point charges at the other nuclei. A higher one binds electrons more tightly, but it leaves out the atom's own charge and the shapes of its neighbours, so it need not follow small shifts. Their energy, E = ½ Σ qV, is -17.46 eV per atom with the Bader charges and -46.34 with the nominal ones.
